# Carrier masses and polarons: K16CaPb11Br32O4, polymorph F1

The bands are VASP's, in r²SCAN, with a Hubbard U where the polymorph has one.

The nominal charges in K16CaPb11Br32O4 are K +1, Ca +2, Pb +2, Br -1 and O -2.

## Carrier masses and polarons of K16CaPb11Br32O4 (F1)

The values are those of one ordering, F1-1, which stands for 77% of the polymorph at 300 K. The other orderings are left out, and so is the scattering by disorder.

### The bands

The cell, in Å, is the one relaxed in r²SCAN+rVV10, with 64 atoms. Tensors below are in its Cartesian frame, directions in square brackets are the nearest short multiples of its vectors, within 8°, and k-points are fractions of its reciprocal vectors.

```
   11.7165    -0.0068     0.0045
   -5.1591    10.8412     0.0235
   -3.2673    -4.8123    16.1711
```

The density was found in r²SCAN without spin–orbit coupling, in VASP, with plane waves to 500 eV on a 3×3×2 mesh. rVV10, which serves the forces, is left out.

VASP printed these iterations, with the energy, its change and the residuals:

```
       N       E                     dE             d eps       ncg     rms          rms(c)
DAV:   1    -0.131508420814E+04   -0.13151E+04   -0.10318E+01  7980   0.117E+01    0.297E+00
DAV:   2    -0.131510455808E+04   -0.20350E-01   -0.99523E-01 11625   0.410E+00    0.181E+00
DAV:   3    -0.131508717942E+04    0.17379E-01   -0.18812E-01 11880   0.141E+00    0.775E-01
DAV:   4    -0.131508582755E+04    0.13519E-02   -0.25878E-02 11265   0.846E-01    0.376E-01
DAV:   5    -0.131508722693E+04   -0.13994E-02   -0.14980E-02 11520   0.298E-01    0.216E-01
DAV:   6    -0.131508645783E+04    0.76910E-03   -0.24117E-03  9345   0.312E-01    0.108E-01
DAV:   7    -0.131508662107E+04   -0.16323E-03   -0.27570E-03  9225   0.121E-01    0.940E-02
DAV:   8    -0.131508644944E+04    0.17163E-03   -0.47011E-04  7035   0.141E-01    0.293E-02
DAV:   9    -0.131508641750E+04    0.31940E-04   -0.46185E-04  7110   0.840E-02    0.199E-02
DAV:  10    -0.131508642049E+04   -0.29879E-05   -0.63994E-05  4950   0.389E-02
   1 F= -.13150864E+04 E0= -.13150864E+04  d E =-.331350E-68
```

Transport needs the bands' slopes within a few kT of each edge, which a uniform mesh smooths over where a valley is narrow. So the levels were found on a 4×4×4 mesh. No band bends sharply enough near an edge to need a finer spacing there. The mesh has 36 distinct k-points. 42 valence and 20 conduction bands come within 1.2 eV of the edges, and BoltzTraP2 fitted each by a Fourier series that reaches 120 Å in real space. The density, the levels and the fit took 5229 s on 60 CPUs (AMD EPYC).

These are the levels in eV that VASP returned at those k-points, beginning with the nearest to either edge. V1 is the highest valence level and C1 the lowest conduction level.

| k | V3 | V2 | V1 | C1 | C2 | C3 |
| --- | --- | --- | --- | --- | --- | --- |
| (0.5, 0.5, 0) | 0.0215 | 0.0941 | 0.2596 | 4.0104 | 4.0650 | 4.1874 |
| (0.5, 0, 0.5) | 0.0432 | 0.1478 | 0.2256 | 3.9518 | 4.0761 | 4.1959 |
| (0.5, 0.25, 0.25) | 0.0459 | 0.1127 | 0.2469 | 3.9885 | 4.0701 | 4.1825 |
| (0.5, 0.25, 0.5) | 0.0382 | 0.0855 | 0.2434 | 4.0154 | 4.0742 | 4.1874 |
| (0.5, 0, 0.25) | 0.0362 | 0.1229 | 0.2290 | 3.9732 | 4.0783 | 4.1956 |
| (0.5, 0.5, 0.25) | 0.0331 | 0.0968 | 0.2370 | 4.0487 | 4.0762 | 4.1737 |
| (0.25, 0, −0.25) | 0.0412 | 0.1266 | 0.2124 | 3.9774 | 4.0769 | 4.1883 |
| (0.5, 0, 0) | 0.0309 | 0.0873 | 0.2319 | 3.9997 | 4.0855 | 4.1843 |
| (0.25, −0.25, −0.25) | 0.0429 | 0.0792 | 0.2307 | 4.0146 | 4.0622 | 4.1917 |
| (0.25, 0.5, 0) | 0.0347 | 0.0774 | 0.2305 | 4.0182 | 4.0403 | 4.1619 |
| (0.25, 0, 0.5) | 0.0368 | 0.1225 | 0.2140 | 3.9857 | 4.0639 | 4.1894 |
| (0.25, 0.5, 0.25) | 0.0373 | 0.0800 | 0.2250 | 4.0081 | 4.0653 | 4.1682 |
| (0.25, 0.25, 0.5) | 0.0410 | 0.0903 | 0.2218 | 3.9926 | 4.0613 | 4.1785 |
| (0.5, 0.25, 0) | 0.0450 | 0.1326 | 0.2214 | 4.0088 | 4.0774 | 4.1758 |
| (0.5, 0.25, −0.25) | 0.0384 | 0.1013 | 0.2205 | 4.0373 | 4.0901 | 4.1691 |
| (0.25, 0.25, 0.25) | 0.0332 | 0.1125 | 0.2161 | 3.9932 | 4.0450 | 4.1810 |
| (0.25, −0.25, 0) | 0.0543 | 0.1080 | 0.2180 | 3.9970 | 4.0805 | 4.1850 |
| (0, 0.5, 0.25) | 0.0474 | 0.0705 | 0.1880 | 3.9944 | 4.0667 | 4.1707 |
| (0.25, −0.25, 0.5) | 0.0304 | 0.0711 | 0.2163 | 4.0451 | 4.0713 | 4.1926 |
| (0, 0.5, 0.5) | 0.0465 | 0.0841 | 0.1722 | 3.9965 | 4.0693 | 4.1781 |
| (0.25, 0, 0.25) | 0.0326 | 0.0945 | 0.2145 | 4.0083 | 4.0728 | 4.1837 |
| (0.25, 0, 0) | 0.0303 | 0.0962 | 0.2140 | 3.9993 | 4.0907 | 4.1715 |
| (0, 0.25, −0.25) | 0.0388 | 0.0955 | 0.1839 | 3.9996 | 4.0844 | 4.1593 |
| (0, 0, 0) | 0.0142 | 0.1074 | 0.1974 | 4.0005 | 4.0947 | 4.1600 |
| (0, 0.25, 0) | 0.0354 | 0.0956 | 0.1874 | 4.0013 | 4.0805 | 4.1460 |
| (0, 0.25, 0.5) | 0.0258 | 0.0789 | 0.1958 | 4.0028 | 4.0685 | 4.1907 |
| (0.25, 0.25, −0.25) | 0.0470 | 0.0815 | 0.2085 | 4.0130 | 4.0757 | 4.1700 |
| (0.5, 0.5, 0.5) | 0.0389 | 0.1141 | 0.2048 | 4.0736 | 4.1205 | 4.1486 |
| (0.25, 0.5, −0.25) | 0.0410 | 0.0947 | 0.2034 | 4.0336 | 4.0893 | 4.1574 |
| (0, 0.5, 0) | 0.0513 | 0.0583 | 0.2003 | 4.0089 | 4.0405 | 4.1618 |
| (0, 0, 0.25) | 0.0310 | 0.1042 | 0.1965 | 4.0090 | 4.0697 | 4.1873 |
| (0.25, −0.25, 0.25) | 0.0476 | 0.1067 | 0.1999 | 4.0289 | 4.0920 | 4.1718 |
| (0.25, 0.25, 0) | 0.0288 | 0.1177 | 0.1991 | 4.0141 | 4.0604 | 4.1606 |
| (0, 0.25, 0.25) | 0.0219 | 0.0793 | 0.1988 | 4.0158 | 4.0485 | 4.1835 |
| (0, 0, 0.5) | 0.0366 | 0.0993 | 0.1965 | 4.0169 | 4.0538 | 4.1905 |
| (0.25, 0.5, 0.5) | 0.0488 | 0.0952 | 0.1958 | 4.0368 | 4.0873 | 4.1749 |

BoltzTraP2 returned 0.2595 eV for the valence band's top and 3.9519 eV for the conduction band's bottom. Their difference is a gap of 3.692 eV, against 3.689 eV in the run that relaxed the cell, which had rVV10 and other settings. A semilocal gap is too narrow, and a hybrid functional widens it by mixing in exact exchange. In separate runs in our DFT code, the dielectric-dependent hybrid of r²SCAN made this state's gap 1.706 eV wider than r²SCAN did, so for transport the two sides were moved that much further apart. That matters only for carriers that heat excites across it, and leaves the masses as they are.

A series can swing between its points, so 36 further k-points beside the edges were calculated and kept out of the fit:

| k | V1 calculated | V1 fitted | C1 calculated | C1 fitted |
| --- | --- | --- | --- | --- |
| (0.257, −0.018, 0.489) | 0.2161 | 0.2155 | 3.9882 | 3.9887 |
| (0.211, −0.013, −0.472) | 0.2109 | 0.2109 | 3.9929 | 3.9932 |
| (0.226, 0.048, 0.429) | 0.2090 | 0.2116 | 3.9903 | 3.9896 |
| (0.148, 0.088, −0.443) | 0.2042 | 0.2031 | 3.9908 | 3.9898 |
| (0.257, −0.018, −0.261) | 0.2129 | 0.2141 | 3.9765 | 3.9766 |
| (0.211, −0.013, −0.222) | 0.2086 | 0.2092 | 3.9831 | 3.9826 |
| (0.226, 0.048, −0.321) | 0.2114 | 0.2089 | 3.9787 | 3.9783 |
| (0.148, 0.088, −0.193) | 0.2046 | 0.1985 | 3.9926 | 3.9905 |
| (−0.493, −0.018, −0.011) | 0.2316 | 0.2316 | 3.9996 | 3.9995 |
| (0.461, −0.013, 0.028) | 0.2313 | 0.2307 | 4.0002 | 4.0001 |
| (0.476, 0.048, −0.071) | 0.2318 | 0.2302 | 4.0000 | 3.9998 |
| (0.398, 0.088, 0.057) | 0.2233 | 0.2236 | 4.0015 | 4.0001 |
| (−0.493, −0.018, 0.239) | 0.2308 | 0.2294 | 3.9768 | 3.9771 |
| (0.461, −0.013, 0.278) | 0.2300 | 0.2291 | 3.9760 | 3.9761 |
| (0.476, 0.048, 0.179) | 0.2258 | 0.2288 | 3.9810 | 3.9807 |
| (0.398, 0.088, 0.307) | 0.2202 | 0.2267 | 3.9705 | 3.9703 |
| (−0.493, −0.018, 0.489) | 0.2261 | 0.2259 | 3.9523 | 3.9524 |
| (0.461, −0.013, −0.472) | 0.2256 | 0.2261 | 3.9530 | 3.9533 |
| (0.476, 0.048, 0.429) | 0.2257 | 0.2273 | 3.9542 | 3.9543 |
| (0.398, 0.088, −0.443) | 0.2289 | 0.2275 | 3.9617 | 3.9640 |
| (−0.493, 0.232, 0.239) | 0.2437 | 0.2443 | 3.9848 | 3.9850 |
| (0.461, 0.237, 0.278) | 0.2438 | 0.2444 | 3.9849 | 3.9847 |
| (0.476, 0.298, 0.179) | 0.2485 | 0.2460 | 3.9961 | 3.9960 |
| (0.398, 0.338, 0.307) | 0.2481 | 0.2458 | 4.0090 | 4.0052 |
| (−0.493, 0.232, 0.489) | 0.2446 | 0.2447 | 4.0074 | 4.0084 |
| (0.461, 0.237, −0.472) | 0.2422 | 0.2414 | 4.0086 | 4.0085 |
| (0.476, 0.298, 0.429) | 0.2460 | 0.2454 | 4.0209 | 4.0186 |
| (0.398, 0.338, −0.443) | 0.2270 | 0.2255 | 4.0416 | 4.0359 |
| (−0.493, 0.482, −0.011) | 0.2592 | 0.2591 | 4.0106 | 4.0107 |
| (0.461, 0.487, 0.028) | 0.2587 | 0.2584 | 4.0104 | 4.0110 |
| (0.476, −0.452, −0.071) | 0.2589 | 0.2583 | 4.0111 | 4.0124 |
| (0.398, −0.412, 0.057) | 0.2486 | 0.2469 | 4.0104 | 4.0121 |
| (−0.493, 0.482, 0.239) | 0.2418 | 0.2413 | 4.0435 | 4.0444 |
| (0.461, 0.487, 0.278) | 0.2375 | 0.2365 | 4.0465 | 4.0465 |
| (0.476, −0.452, 0.179) | 0.2395 | 0.2402 | 4.0365 | 4.0374 |
| (0.398, −0.412, 0.307) | 0.2124 | 0.2171 | 4.0581 | 4.0546 |

Over all the bands, weighted by how near each level is to its edge, the root mean square miss is 2.2 meV. The series doesn't overshoot the calculated edges.

### Valleys and band edges

A valley is a minimum of a band's distance from the gap. Minima with a barrier of under 15 meV between them count as one valley, which is placed at a point of symmetry if it holds one, and its depth is that of its lowest point. These lie within 0.3 eV of their edge. Copies are those that symmetry makes, less any that are joined in that way, and more copies or bands hold more carriers at the same energy.

| Carriers | k | Depth (eV) | Copies | Bands |
| --- | --- | --- | --- | --- |
| holes | (0.5, 0.5, 0) | 0.000 | 1 | 1 |
| holes | (0.5, 0, 0.5) | 0.112 | 1 | 1 |
| holes | (0, 0.5, 0) | 0.205 | 1 | 1 |
| electrons | (0.5, 0, 0.5) | 0.000 | 1 | 1 |
| electrons | (0, 0.5, 0) | 0.086 | 1 | 1 |
| electrons | (0.5, 0.5, 0.5) | 0.192 | 1 | 1 |
| electrons | (0, 0, 0) | 0.237 | 1 | 1 |
| electrons | (0.5, 0, 0) | 0.284 | 1 | 1 |

The highest valence band is 0.09 eV wide among the calculated points, and the lowest conduction band 0.12 eV.

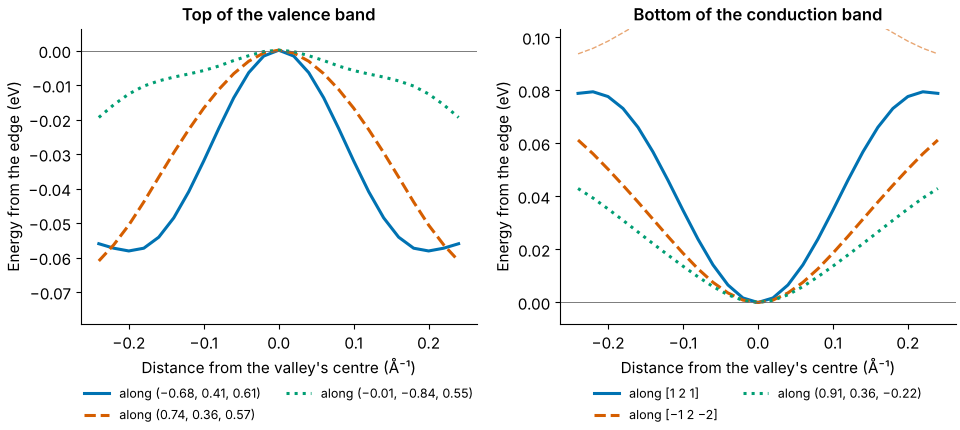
The interpolated bands of K16CaPb11Br32O4 (F1) near each edge, in r²SCAN, along the three principal axes of that side's conductivity. Thick lines are the band at the edge, and thin ones any of the next three that come into view. The two panels have their own scales.

The band at the holes' edge, in eV from that edge, through k = (0.5, 0.5, 0):

| Distance (Å⁻¹) | Along (−0.68, 0.41, 0.61) | Along (0.74, 0.36, 0.57) | Along (−0.01, −0.84, 0.55) |
| --- | --- | --- | --- |
| −0.24 | −0.0560 | −0.0610 | −0.0194 |
| −0.22 | −0.0573 | −0.0563 | −0.0157 |
| −0.20 | −0.0581 | −0.0506 | −0.0126 |
| −0.18 | −0.0573 | −0.0439 | −0.0103 |
| −0.16 | −0.0541 | −0.0367 | −0.0088 |
| −0.14 | −0.0485 | −0.0296 | −0.0077 |
| −0.12 | −0.0409 | −0.0229 | −0.0068 |
| −0.10 | −0.0320 | −0.0167 | −0.0058 |
| −0.08 | −0.0226 | −0.0113 | −0.0045 |
| −0.06 | −0.0137 | −0.0067 | −0.0029 |
| −0.04 | −0.0064 | −0.0031 | −0.0015 |
| −0.02 | −0.0016 | −0.0007 | −0.0003 |
| 0.00 | 0.0001 | 0.0001 | 0.0001 |
| 0.02 | −0.0016 | −0.0007 | −0.0003 |
| 0.04 | −0.0064 | −0.0031 | −0.0015 |
| 0.06 | −0.0137 | −0.0067 | −0.0029 |
| 0.08 | −0.0226 | −0.0113 | −0.0045 |
| 0.10 | −0.0320 | −0.0167 | −0.0058 |
| 0.12 | −0.0409 | −0.0229 | −0.0068 |
| 0.14 | −0.0485 | −0.0296 | −0.0077 |
| 0.16 | −0.0541 | −0.0367 | −0.0088 |
| 0.18 | −0.0573 | −0.0439 | −0.0103 |
| 0.20 | −0.0581 | −0.0506 | −0.0126 |
| 0.22 | −0.0573 | −0.0563 | −0.0157 |
| 0.24 | −0.0560 | −0.0610 | −0.0194 |

Its rise is its mean move away from the gap at ±0.04 Å⁻¹, and a parabola has m/mₑ = 3.81 eV Å² × k² over that rise. These masses are the fitted series' at this one point, and the next section's average over all the warm carriers. A rise that is smaller than the fit's miss of 2.2 meV gives only a rough one.

| Along | Rise (meV) | Mass (mₑ) |
| --- | --- | --- |
| (−0.68, 0.41, 0.61) | 6.50 | 0.94 |
| (0.74, 0.36, 0.57) | 3.20 | 1.9 |
| (−0.01, −0.84, 0.55) | 1.60 | 3.8 |

The band at the electrons' edge, in eV from that edge, through k = (0.5, 0, 0.5):

| Distance (Å⁻¹) | Along [1 2 1] | Along [−1 2 −2] | Along (0.91, 0.36, −0.22) |
| --- | --- | --- | --- |
| −0.24 | 0.0788 | 0.0612 | 0.0429 |
| −0.22 | 0.0794 | 0.0560 | 0.0393 |
| −0.20 | 0.0776 | 0.0502 | 0.0352 |
| −0.18 | 0.0731 | 0.0441 | 0.0309 |
| −0.16 | 0.0660 | 0.0378 | 0.0265 |
| −0.14 | 0.0567 | 0.0313 | 0.0221 |
| −0.12 | 0.0460 | 0.0248 | 0.0178 |
| −0.10 | 0.0347 | 0.0185 | 0.0136 |
| −0.08 | 0.0238 | 0.0126 | 0.0096 |
| −0.06 | 0.0141 | 0.0075 | 0.0059 |
| −0.04 | 0.0065 | 0.0035 | 0.0028 |
| −0.02 | 0.0016 | 0.0008 | 0.0007 |
| 0.00 | −0.0001 | −0.0001 | −0.0001 |
| 0.02 | 0.0016 | 0.0008 | 0.0007 |
| 0.04 | 0.0065 | 0.0035 | 0.0028 |
| 0.06 | 0.0141 | 0.0075 | 0.0059 |
| 0.08 | 0.0238 | 0.0126 | 0.0096 |
| 0.10 | 0.0347 | 0.0185 | 0.0136 |
| 0.12 | 0.0460 | 0.0248 | 0.0178 |
| 0.14 | 0.0567 | 0.0313 | 0.0221 |
| 0.16 | 0.0660 | 0.0378 | 0.0265 |
| 0.18 | 0.0731 | 0.0441 | 0.0309 |
| 0.20 | 0.0776 | 0.0502 | 0.0352 |
| 0.22 | 0.0794 | 0.0560 | 0.0393 |
| 0.24 | 0.0788 | 0.0612 | 0.0429 |

Its rises and masses are found in the same way.

| Along | Rise (meV) | Mass (mₑ) |
| --- | --- | --- |
| [1 2 1] | 6.60 | 0.92 |
| [−1 2 −2] | 3.60 | 1.7 |
| (0.91, 0.36, −0.22) | 2.90 | 2.1 |

### Effective masses

The mass that counts for conduction averages over every valley and band that the carriers occupy. With one time τ between collisions, σ = ne²τ/m, so the calculated σ/τ and n give the tensor 1/m without any knowledge of τ.

For holes at 300 K, BoltzTraP2 returned these densities and conductivities, with σ/τ in 10¹⁶ S/(m s):

| Fermi level into the band (eV) | Holes per cm³ | xx | xy | xz | yy | yz | zz |
| --- | --- | --- | --- | --- | --- | --- | --- |
| −0.250 | 1.28×10¹⁶ | 0.0061 | −0.0011 | −0.0016 | 0.0025 | 0.0026 | 0.0048 |
| −0.230 | 2.78×10¹⁶ | 0.0132 | −0.0024 | −0.0035 | 0.0055 | 0.0056 | 0.0103 |
| −0.210 | 6.03×10¹⁶ | 0.0286 | −0.0052 | −0.0077 | 0.0120 | 0.0120 | 0.0224 |
| −0.190 | 1.31×10¹⁷ | 0.0621 | −0.0114 | −0.0166 | 0.0259 | 0.0261 | 0.0485 |
| −0.170 | 2.83×10¹⁷ | 0.1345 | −0.0246 | −0.0360 | 0.0562 | 0.0565 | 0.1052 |
| −0.150 | 6.14×10¹⁷ | 0.2912 | −0.0533 | −0.0779 | 0.1216 | 0.1224 | 0.2277 |
| −0.130 | 1.33×10¹⁸ | 0.6301 | −0.1152 | −0.1685 | 0.2630 | 0.2646 | 0.4924 |
| −0.110 | 2.87×10¹⁸ | 1.3601 | −0.2485 | −0.3635 | 0.5671 | 0.5704 | 1.0616 |
| −0.090 | 6.20×10¹⁸ | 2.9219 | −0.5330 | −0.7797 | 1.2153 | 1.2218 | 2.2753 |
| −0.070 | 1.33×10¹⁹ | 6.2131 | −1.1296 | −1.6528 | 2.5709 | 2.5826 | 4.8144 |
| −0.050 | 2.81×10¹⁹ | 12.9349 | −2.3353 | −3.4188 | 5.2954 | 5.3101 | 9.9202 |
| −0.030 | 5.82×10¹⁹ | 25.8219 | −4.5993 | −6.7402 | 10.3524 | 10.3417 | 19.4024 |

Between those rows, the 1.0×10¹⁷ holes per cm³ of a net doping of 10¹⁷ have this σ/τ, in the same unit:

```
    0.047466    -0.008684    -0.012701
   -0.008684     0.019832     0.019951
   -0.012701     0.019951     0.037122
```

Dividing by ne²/mₑ = 0.2818, also in that unit, gives 1/m in 1/mₑ:

```
    0.16844    -0.03082    -0.04507
   -0.03082     0.07038     0.07080
   -0.04507     0.07080     0.13173
```

Its principal masses are 4.4 along (0.67, −0.41, −0.62), 8.4 along (0.74, 0.36, 0.57) and over 30 along (0.01, 0.84, −0.55). The conductivity mass of grains side by side is their harmonic mean, 8.10 mₑ. The Fermi level lies 0.197 eV from the edge, inside the gap, where one parabolic band of free electrons would hold 1.23×10¹⁶ per cm³. The density-of-states mass is therefore (1.00×10¹⁷/1.23×10¹⁶)^(2/3) = 4.04 mₑ.

With four different tenths of the k-points left out of the fit, though never the two at the edges, the conductivity mass is 8.347, 8.457, 8.149 and 8.017. Its largest change, 0.36 mₑ, is taken as the error from the sampling.

For electrons at 300 K, BoltzTraP2 returned these densities and conductivities, with σ/τ in 10¹⁶ S/(m s):

| Fermi level into the band (eV) | Electrons per cm³ | xx | xy | xz | yy | yz | zz |
| --- | --- | --- | --- | --- | --- | --- | --- |
| −0.240 | 1.42×10¹⁶ | 0.0033 | −0.0007 | 0.0000 | 0.0068 | 0.0032 | 0.0082 |
| −0.220 | 3.08×10¹⁶ | 0.0071 | −0.0016 | −0.0001 | 0.0147 | 0.0070 | 0.0177 |
| −0.200 | 6.69×10¹⁶ | 0.0154 | −0.0034 | −0.0002 | 0.0318 | 0.0151 | 0.0384 |
| −0.180 | 1.45×10¹⁷ | 0.0334 | −0.0073 | −0.0004 | 0.0689 | 0.0327 | 0.0832 |
| −0.160 | 3.14×10¹⁷ | 0.0724 | −0.0159 | −0.0008 | 0.1493 | 0.0709 | 0.1802 |
| −0.140 | 6.80×10¹⁷ | 0.1568 | −0.0344 | −0.0018 | 0.3233 | 0.1535 | 0.3902 |
| −0.120 | 1.47×10¹⁸ | 0.3391 | −0.0743 | −0.0038 | 0.6990 | 0.3319 | 0.8439 |
| −0.100 | 3.18×10¹⁸ | 0.7308 | −0.1595 | −0.0082 | 1.5065 | 0.7155 | 1.8204 |
| −0.080 | 6.86×10¹⁸ | 1.5650 | −0.3393 | −0.0171 | 3.2260 | 1.5333 | 3.9053 |
| −0.060 | 1.47×10¹⁹ | 3.3065 | −0.7065 | −0.0346 | 6.8149 | 3.2434 | 8.2813 |
| −0.040 | 3.11×10¹⁹ | 6.8008 | −1.4094 | −0.0663 | 14.0066 | 6.6847 | 17.1547 |
| −0.020 | 6.41×10¹⁹ | 13.3110 | −2.5955 | −0.1233 | 27.3374 | 13.1151 | 33.9991 |

Between those rows, the 1.0×10¹⁷ electrons per cm³ of a net doping of 10¹⁷ have this σ/τ, in the same unit:

```
    0.023076    -0.005067    -0.000262
   -0.005067     0.047572     0.022582
   -0.000262     0.022582     0.057396
```

Dividing by ne²/mₑ = 0.2818, also in that unit, gives 1/m in 1/mₑ:

```
    0.08189    -0.01798    -0.00093
   -0.01798     0.16882     0.08014
   -0.00093     0.08014     0.20368
```

Its principal masses are 3.7 along [1 2 1], 9.1 along [−1 1 −1] and 13 along (0.91, 0.36, −0.22). The conductivity mass of grains side by side is their harmonic mean, 6.60 mₑ. The Fermi level lies 0.190 eV from the edge, inside the gap, where one parabolic band of free electrons would hold 1.64×10¹⁶ per cm³. The density-of-states mass is therefore (1.00×10¹⁷/1.64×10¹⁶)^(2/3) = 3.34 mₑ.

With four different tenths of the k-points left out of the fit, though never the two at the edges, the conductivity mass is 6.884, 6.856, 6.822 and 6.668. Its largest change, 0.28 mₑ, is taken as the error from the sampling. BoltzTraP2's four fits and sums, for both carriers, took 18 s on 4 CPUs (AMD EPYC).

Hotter carriers reach further from the edge, where a band is no longer a parabola and other valleys begin:

| Carriers | T (K) | Lightest | Middle | Heaviest | Conductivity mass | Density-of-states mass |
| --- | --- | --- | --- | --- | --- | --- |
| holes | 300 | 4.38 | 8.44 | over 30 | 8.10 | 4.04 |
| holes | 600 | 9.10 | 17.9 | over 30 | 16.6 | 3.58 |
| holes | 900 | 14.2 | 28.8 | over 30 | 25.6 | 3.27 |
| electrons | 300 | 3.72 | 9.06 | 13.3 | 6.60 | 3.34 |
| electrons | 600 | 7.71 | 20.0 | 25.6 | 13.7 | 3.50 |
| electrons | 900 | 12.1 | over 30 | over 30 | 21.3 | 3.35 |

### Polarons

A carrier in a polar crystal polarises the ions round it, and drags that cloud along. The coupling comes from the gap between the electronic permittivity ε∞ and the static one ε₀, which were calculated with the infrared response:

```
    3.427    -0.020    -0.029
   -0.020     3.455     0.054
   -0.029     0.054     3.512
```

```
    9.468     0.272     0.248
    0.272    10.797    -0.213
    0.248    -0.213    10.240
```

For long waves along x, y and z the longitudinal modes are the zeros of ε(ω), and each contributes a part of 1/ε∞ − 1/ε₀, here divided by three for the mean over the directions. The strongest are:

| Wave along | Energy (meV) | Frequency (THz) | Part of 1/ε∞ − 1/ε₀ |
| --- | --- | --- | --- |
| x | 20.9 | 5.06 | 0.0119 |
| y | 20.7 | 5.00 | 0.0103 |
| z | 20.5 | 4.95 | 0.0068 |
| y | 19.8 | 4.78 | 0.0057 |
| z | 16.8 | 4.07 | 0.0050 |
| x | 20.8 | 5.02 | 0.0046 |
| z | 20.9 | 5.06 | 0.0044 |
| z | 17.7 | 4.27 | 0.0044 |
| y | 59.6 | 14.40 | 0.0042 |
| x | 23.2 | 5.61 | 0.0041 |
| y | 17.8 | 4.29 | 0.0034 |
| z | 48.1 | 11.62 | 0.0034 |
| x | 20.0 | 4.84 | 0.0033 |
| z | 25.1 | 6.06 | 0.0030 |
| y | 20.8 | 5.04 | 0.0027 |
| x | 16.9 | 4.08 | 0.0024 |
| x | 19.5 | 4.72 | 0.0023 |
| y | 19.7 | 4.76 | 0.0022 |
| z | 58.4 | 14.13 | 0.0021 |
| z | 24.5 | 5.93 | 0.0021 |
| z | 19.3 | 4.66 | 0.0019 |
| x | 18.5 | 4.47 | 0.0019 |
| z | 19.6 | 4.73 | 0.0018 |
| x | 22.7 | 5.48 | 0.0017 |
| x | 58.9 | 14.23 | 0.0016 |
| y | 18.6 | 4.49 | 0.0015 |
| y | 51.0 | 12.34 | 0.0014 |
| x | 18.1 | 4.38 | 0.0014 |
| y | 12.0 | 2.91 | 0.0014 |
| y | 57.7 | 13.95 | 0.0014 |

All of them add up to 0.1900. They are replaced by the one phonon that a slow carrier would absorb as often, which is 16.8 meV at 300 K.

For holes, with their conductivity mass at 300 K, Fröhlich's coupling is α = (1/ε∞ − 1/ε₀) √(m Ry/ħω) = 0.1900 × √(8.10 × 13.606/0.0168) = 15.37. Feynman's model ties the carrier by a spring to a second particle that stands for the cloud, and chooses its two frequencies v and w, in units of ω, to make the energy least. At 0 K they are 31.66 and 1.07, which binds the polaron by 470 meV. At 300 K the free energy is least for 38.48 and 3.57. The length √(ħ/mω) is 7.5 Å, so the radius is 7.5 × √(3v/(2(v² − w²))) = 1.5 Å. That is under 5 Å, no more than a few bonds, so the continuum fails: its binding isn't to be believed, and its mass and mobility aren't given. Such a carrier is likely to trap itself on one site and move by hopping.

For electrons, with their conductivity mass at 300 K, Fröhlich's coupling is α = (1/ε∞ − 1/ε₀) √(m Ry/ħω) = 0.1900 × √(6.60 × 13.606/0.0168) = 13.88. Feynman's model ties the carrier by a spring to a second particle that stands for the cloud, and chooses its two frequencies v and w, in units of ω, to make the energy least. At 0 K they are 25.50 and 1.09, which binds the polaron by 392 meV. At 300 K the free energy is least for 32.67 and 4.01. The length √(ħ/mω) is 8.3 Å, so the radius is 8.3 × √(3v/(2(v² − w²))) = 1.8 Å. That is under 5 Å, no more than a few bonds, so the continuum fails: its binding isn't to be believed, and its mass and mobility aren't given. Such a carrier is likely to trap itself on one site and move by hopping.

| Carriers | T (K) | Phonon (meV) | α | v | w | Radius (Å) |
| --- | --- | --- | --- | --- | --- | --- |
| holes | 300 | 16.8 | 15.37 | 38.48 | 3.57 | 1.5 |
| holes | 600 | 16.9 | 15.35 | 46.37 | 10.05 | 1.4 |
| holes | 900 | 16.8 | 15.37 | 56.25 | 18.03 | 1.3 |
| electrons | 300 | 16.8 | 13.88 | 32.67 | 4.01 | 1.8 |
| electrons | 600 | 16.9 | 13.86 | 41.30 | 11.08 | 1.6 |
| electrons | 900 | 16.8 | 13.88 | 51.68 | 19.40 | 1.5 |

The model takes one round, parabolic band, with its mass at 300 K in every row, and one phonon, and leaves out the short-range pull of the lattice, which can trap a carrier even where the radius is large.

### The undoped crystal, and its dopants

A band holds carriers as N = 2(m kT/2πħ²)^(3/2) levels at its edge would, with m the density-of-states mass above. Heat then excites nᵢ = √(N_c N_v) exp(−E_g/2kT) of each kind. The gap is 3.692 + 1.706 = 5.398 eV, with the correction from the dielectric-dependent hybrid of r²SCAN, and is kept at its value for atoms at rest. Hybrids differ in how much exact exchange they mix in, and so in the gap. In the calculation of this polymorph's optics, HSE06 widens it by 4.162 − 3.602 = 0.560 eV. That would multiply nᵢ at 300 K by exp((1.706 − 0.560) eV/2kT), which is about 4.2×10⁹, and shows how uncertain nᵢ is.

| T (K) | N_c (per cm³) | N_v (per cm³) | E_g/2kT | nᵢ (per cm³) | Fermi level above the valence top (eV) |
| --- | --- | --- | --- | --- | --- |
| 300 | 1.53×10²⁰ | 2.03×10²⁰ | 104.41 | 7.98×10⁻²⁶ | 2.703 |
| 600 | 4.66×10²⁰ | 4.81×10²⁰ | 52.21 | 0.0101 | 2.700 |
| 900 | 7.99×10²⁰ | 7.73×10²⁰ | 34.80 | 6.03×10⁵ | 2.698 |

A singly charged acceptor that kept the band's shape would hold one of its holes as a hydrogen atom does. With the mean static permittivity of 10.17, it is bound by 13.606 eV × 8.10/10.17² = 1070 meV, at a radius of 0.529 Å × 10.17/8.10 = 0.66 Å. That is under 5 Å, too small for this picture, so the real level depends on the dopant and is likely to be deep.

A singly charged donor that kept the band's shape would hold one of its electrons as a hydrogen atom does. With the mean static permittivity of 10.17, it is bound by 13.606 eV × 6.60/10.17² = 869 meV, at a radius of 0.529 Å × 10.17/6.60 = 0.82 Å. That is under 5 Å, too small for this picture, so the real level depends on the dopant and is likely to be deep.

### Limits

A mass's error bar is its largest change when a tenth of the k-points is left out of the fit. That covers the sampling alone, and not the functional or the model. Spin–orbit coupling is left out of F1-1, though heavy elements make up much of a band edge in the run that relaxed the cell, so that side's mass is uncertain. No Boltzmann mobility is given for holes. The holes' conductivity mass is over 3 electron masses, so they would go only about an atomic spacing between collisions, and band transport doesn't describe them. No Boltzmann mobility is given for electrons. The electrons' conductivity mass is over 3 electron masses, so they would go only about an atomic spacing between collisions, and band transport doesn't describe them. Whether the crystal can be doped is a question for its defects.
